# The search for the structures of Dy5Al2N3F12

The nominal charges in Dy5Al2N3F12 are Dy +3, Al +3, N -3 and F -1. A search relaxed 30628 starts, in cells of up to 44 atoms, and found 3892 distinct states, numbered from the lowest. These energies come from a learned interatomic potential, not from DFT, and are for static structures at zero pressure. They are in meV per atom above the lowest state. A structure is given by its space group, its conventional cell in Å and degrees, and one atom of each site, with its Wyckoff position and fractional coordinates. Wave vectors and meshes refer to the primitive cell that was calculated, which isn't always the one printed. An atom's neighbours are those within 1.2 times the distance of its nearest, with each distance scaled by the two atoms' covalent radii, and any within the sum of those radii.

## The course of the search

Of the states, 1 lies within 5 meV/atom of the lowest, 3 within 10, 177 within 25, 1355 within 50 and 2820 within 100. After the first search, 3 more lineages each began from starts of their own, and then all were merged. Before the merger the first search ended at +21.8 meV/atom, and the others at +19.5, 0.0 and +11.2. No start reached the lowest state directly: it came from changing or reordering another, so a lower state may well exist. Within 50 meV/atom of it, starts reached 1355 states, 931 of them only once and 103 twice. By the Chao1 estimate about 4163 more in that range were missed.

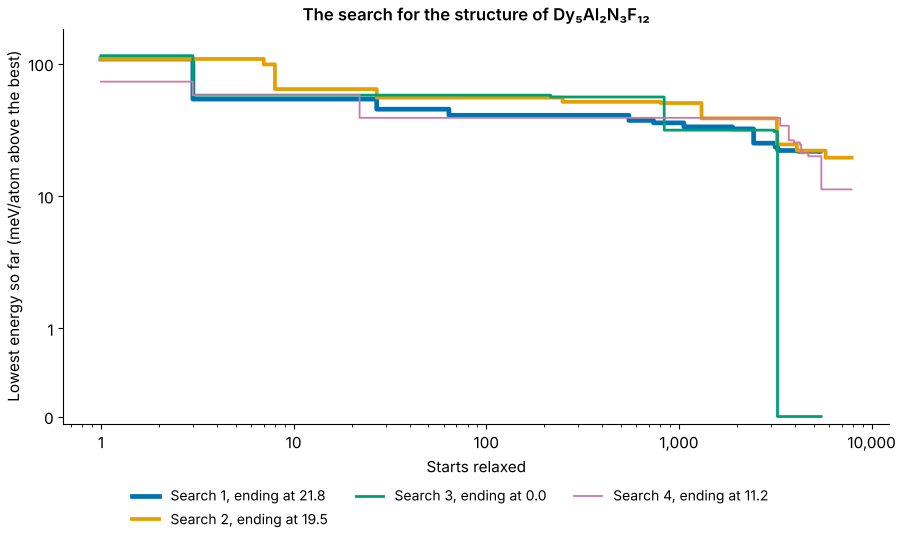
The lowest energy against the number of starts in 4 independent searches, which ended at 21.8, 19.5, 0.0 and 11.2 meV/atom above the lowest state. They were then merged, and 3,960 more starts, not shown, found nothing lower. The energy axis is linear up to 1 meV/atom and logarithmic above.

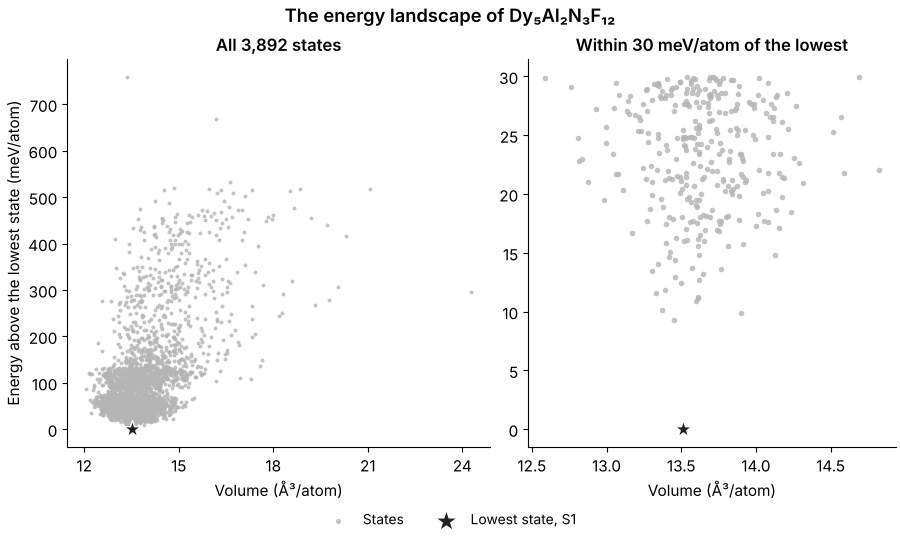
The energy and volume of the 3,892 states that the search relaxed fully, of which 310 lie within 30 meV/atom of the lowest. The lowest, S1, has space group P1 and 13.51 Å³/atom. Only the lower starts were followed to the end, so high states are under-counted.

## The low-lying structures

S1, with 44 atoms in the cell that was calculated:
P1; a 5.959, b 7.880, c 13.381, α 73.2, β 87.2, γ 81.4
Dy 0.168 0.961 0.089
Dy 0.670 0.048 0.913
Dy 0.833 0.930 0.350
Dy 0.355 0.823 0.532
Dy 0.836 0.368 0.472
Dy 0.333 0.271 0.652
Dy 0.225 0.797 0.800
Dy 0.719 0.601 0.204
Dy 0.823 0.534 0.757
Dy 0.317 0.294 0.250
Al 0.996 0.651 0.997
Al 0.495 0.645 0.008
Al 0.124 0.311 0.938
Al 0.621 0.249 0.066
N 0.035 0.554 0.887
N 0.530 0.441 0.118
N 0.385 0.179 0.005
N 0.884 0.184 0.998
N 0.224 0.790 0.977
N 0.723 0.767 0.026
F 0.448 0.036 0.384
F 0.142 0.766 0.424
F 0.642 0.181 0.578
F 0.207 0.326 0.490
F 0.522 0.730 0.693
F 0.099 0.693 0.666
F 0.720 0.816 0.514
F 0.948 0.412 0.623
F 0.123 0.288 0.803
F 0.619 0.094 0.202
F 0.952 0.110 0.430
F 0.583 0.372 0.338
F 0.932 0.813 0.215
F 0.436 0.021 0.787
F 0.228 0.014 0.627
F 0.014 0.436 0.311
F 0.478 0.523 0.563
F 0.715 0.654 0.374
F 0.094 0.095 0.235
F 0.593 0.325 0.767
F 0.399 0.767 0.211
F 0.906 0.972 0.792
F 0.546 0.590 0.885
F 0.042 0.477 0.119
Dy has 6 to 8 N/F at 2.15–2.47 Å; Al has 4 N/F at 1.81–1.88 Å.
Volume 13.51 Å³/atom. Energy 0.0 meV/atom.
By those neighbours, the Dy polyhedra share corners, edges and faces with one another and form a three-dimensional network; the Al polyhedra share corners with one another and form chains. All the bonds between cations and anions together form a three-dimensional network.

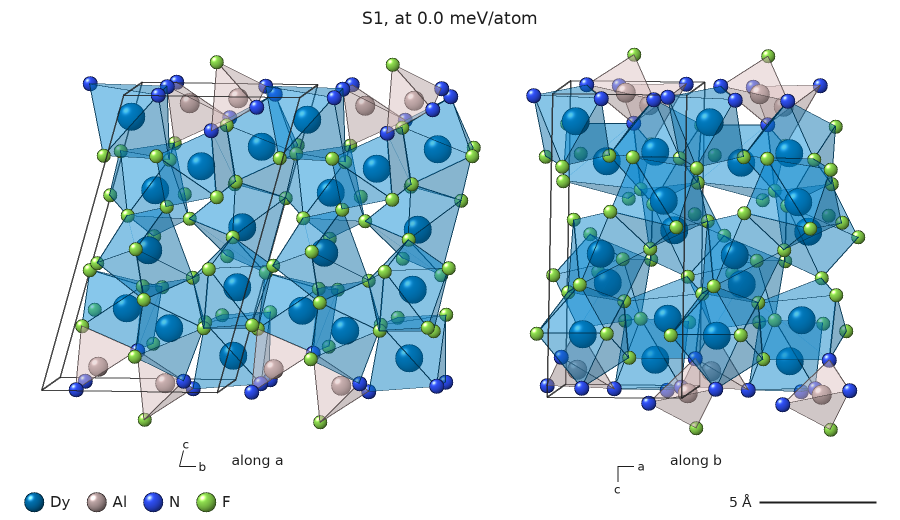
S1, at 0.0 meV/atom, seen along a (left) and along b (right), with its conventional cell outlined. Polyhedra are drawn round Dy and Al.

S2, with 44 atoms in the cell that was calculated:
P1; a 5.582, b 7.859, c 13.984, α 75.2, β 89.0, γ 86.2
Dy 0.067 0.995 0.106
Dy 0.562 0.092 0.904
Dy 0.859 0.947 0.364
Dy 0.421 0.799 0.541
Dy 0.912 0.436 0.452
Dy 0.401 0.249 0.632
Dy 0.305 0.743 0.818
Dy 0.791 0.583 0.183
Dy 0.848 0.515 0.741
Dy 0.328 0.286 0.275
Al 0.848 0.721 0.947
Al 0.342 0.668 0.057
Al 0.066 0.325 0.944
Al 0.564 0.266 0.073
N 0.000 0.563 0.885
N 0.487 0.455 0.125
N 0.317 0.186 0.013
N 0.815 0.192 0.002
N 0.017 0.734 0.058
N 0.519 0.782 0.947
F 0.480 0.035 0.393
F 0.138 0.736 0.444
F 0.724 0.227 0.548
F 0.296 0.365 0.473
F 0.601 0.766 0.697
F 0.151 0.693 0.673
F 0.787 0.885 0.524
F 0.044 0.412 0.616
F 0.117 0.284 0.821
F 0.622 0.124 0.203
F 0.009 0.189 0.389
F 0.639 0.415 0.331
F 0.851 0.821 0.240
F 0.365 0.033 0.767
F 0.274 0.029 0.583
F 0.094 0.519 0.303
F 0.562 0.519 0.605
F 0.668 0.686 0.421
F 0.167 0.028 0.258
F 0.681 0.251 0.749
F 0.434 0.789 0.145
F 0.938 0.916 0.858
F 0.508 0.485 0.829
F 0.002 0.337 0.181
Dy has 5 to 8 N/F at 2.15–2.52 Å (uncounted ones from 2.60); Al has 4 N/F at 1.81–1.90 Å.
Volume 13.45 Å³/atom. Energy +9.3 meV/atom.
By those neighbours, the Dy polyhedra share corners, edges and faces with one another and form a three-dimensional network; the Al polyhedra share corners with one another and form chains. All the bonds between cations and anions together form a three-dimensional network.

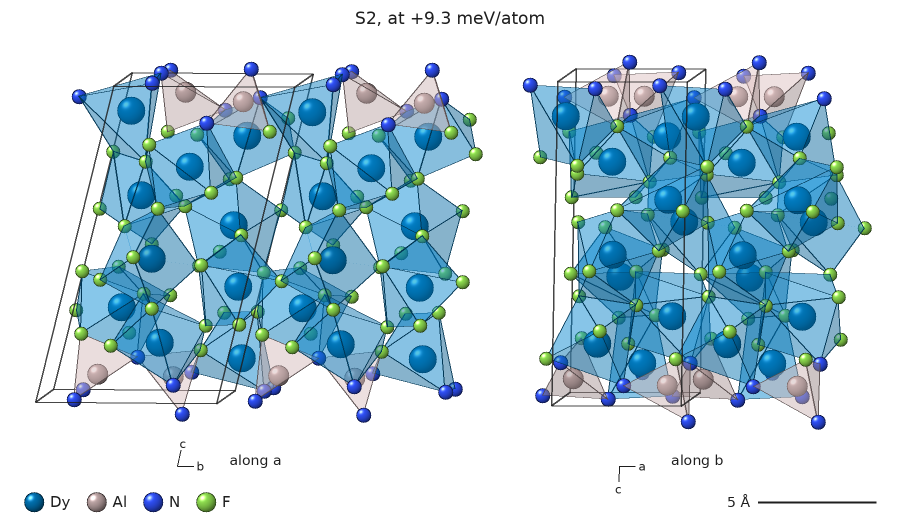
S2, at +9.3 meV/atom, seen along a (left) and along b (right), with its conventional cell outlined. Polyhedra are drawn round Dy and Al.

S3, with 44 atoms in the cell that was calculated:
P1; a 5.377, b 7.813, c 14.847, α 101.3, β 90.2, γ 90.3
Dy 0.867 0.971 0.901
Dy 0.391 0.053 0.098
Dy 0.185 0.883 0.602
Dy 0.641 0.098 0.416
Dy 0.143 0.428 0.582
Dy 0.697 0.654 0.431
Dy 0.633 0.634 0.192
Dy 0.223 0.580 0.826
Dy 0.201 0.347 0.302
Dy 0.747 0.225 0.719
Al 0.693 0.624 0.994
Al 0.189 0.626 0.024
Al 0.930 0.283 0.056
Al 0.422 0.249 0.946
N 0.914 0.525 0.077
N 0.423 0.482 0.942
N 0.658 0.155 0.013
N 0.159 0.142 0.987
N 0.460 0.759 0.085
N 0.972 0.716 0.941
F 0.290 0.210 0.480
F 0.426 0.885 0.468
F 0.994 0.321 0.834
F 0.765 0.282 0.548
F 0.560 0.373 0.389
F 0.896 0.669 0.572
F 0.417 0.391 0.702
F 0.015 0.218 0.165
F 0.443 0.372 0.179
F 0.528 0.144 0.833
F 0.546 0.002 0.640
F 0.952 0.150 0.336
F 0.252 0.698 0.694
F 0.425 0.099 0.268
F 0.910 0.915 0.484
F 0.915 0.483 0.709
F 0.382 0.615 0.320
F 0.403 0.619 0.534
F 0.093 0.165 0.635
F 0.034 0.471 0.438
F 0.500 0.797 0.863
F 0.720 0.837 0.321
F 0.882 0.526 0.291
F 0.951 0.976 0.746
Dy has 4 to 9 N/F at 2.14–2.48 Å (uncounted ones from 2.51); Al has 4 N/F at 1.81–1.99 Å.
Volume 13.90 Å³/atom. Energy +9.9 meV/atom.
By those neighbours, the Dy polyhedra share corners, edges and faces with one another and form a three-dimensional network; the Al polyhedra share corners and edges with one another and form chains. All the bonds between cations and anions together form a three-dimensional network.

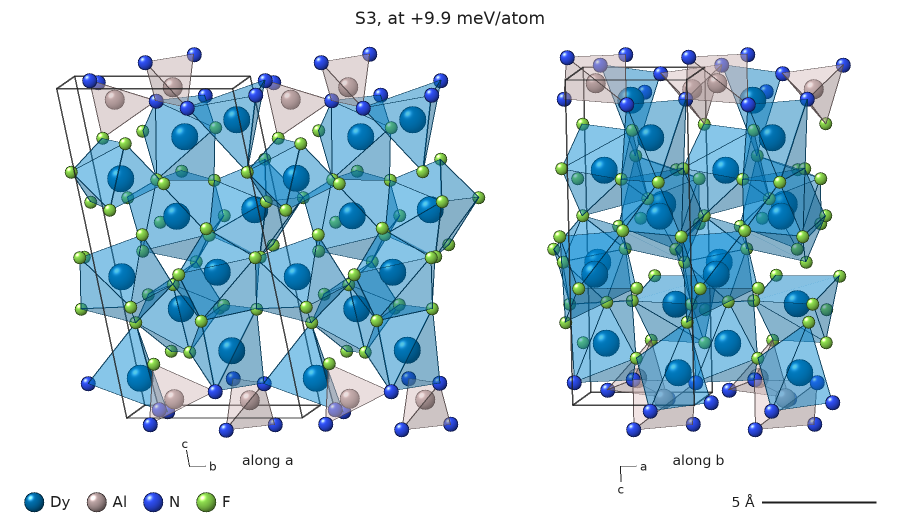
S3, at +9.9 meV/atom, seen along a (left) and along b (right), with its conventional cell outlined. Polyhedra are drawn round Dy and Al.

S4, with 44 atoms in the cell that was calculated:
P1; a 5.468, b 7.815, c 13.987, α 81.3, β 88.9, γ 84.7
Dy 0.027 0.007 0.126
Dy 0.527 0.075 0.914
Dy 0.909 0.958 0.407
Dy 0.416 0.717 0.580
Dy 0.906 0.454 0.458
Dy 0.439 0.146 0.604
Dy 0.301 0.681 0.832
Dy 0.793 0.599 0.196
Dy 0.865 0.413 0.759
Dy 0.346 0.298 0.276
Al 0.842 0.701 0.958
Al 0.338 0.676 0.065
Al 0.047 0.296 0.962
Al 0.547 0.270 0.077
N 0.995 0.520 0.899
N 0.490 0.471 0.130
N 0.292 0.170 0.033
N 0.790 0.175 0.006
N 0.001 0.737 0.071
N 0.504 0.769 0.951
F 0.558 0.103 0.385
F 0.098 0.695 0.482
F 0.780 0.210 0.529
F 0.304 0.377 0.498
F 0.630 0.665 0.726
F 0.154 0.594 0.690
F 0.690 0.909 0.565
F 0.109 0.273 0.661
F 0.126 0.202 0.849
F 0.629 0.135 0.192
F 0.035 0.228 0.384
F 0.633 0.450 0.337
F 0.633 0.168 0.744
F 0.311 0.907 0.698
F 0.220 0.980 0.517
F 0.105 0.535 0.315
F 0.644 0.706 0.444
F 0.846 0.834 0.273
F 0.180 0.029 0.276
F 0.685 0.477 0.601
F 0.436 0.807 0.151
F 0.954 0.868 0.869
F 0.508 0.406 0.844
F 0.003 0.340 0.188
Dy has 5 to 8 N/F at 2.14–2.53 Å (uncounted ones from 2.61); Al has 4 N/F at 1.81–1.90 Å.
Volume 13.37 Å³/atom. Energy +10.2 meV/atom.
By those neighbours, the Dy polyhedra share corners, edges and faces with one another and form a three-dimensional network; the Al polyhedra share corners with one another and form chains. All the bonds between cations and anions together form a three-dimensional network.

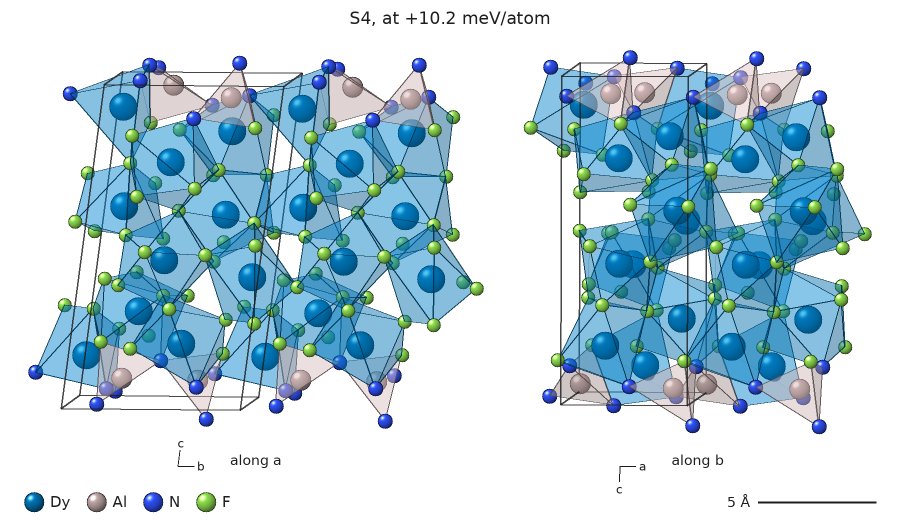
S4, at +10.2 meV/atom, seen along a (left) and along b (right), with its conventional cell outlined. Polyhedra are drawn round Dy and Al.

S5, with 44 atoms in the cell that was calculated:
P1; a 5.515, b 7.541, c 14.573, α 98.5, β 91.0, γ 93.1
Dy 0.992 0.982 0.119
Dy 0.478 0.929 0.917
Dy 0.136 0.059 0.427
Dy 0.615 0.360 0.585
Dy 0.059 0.550 0.451
Dy 0.605 0.882 0.617
Dy 0.607 0.340 0.835
Dy 0.116 0.428 0.188
Dy 0.126 0.588 0.744
Dy 0.626 0.699 0.279
Al 0.055 0.285 0.957
Al 0.562 0.317 0.069
Al 0.991 0.699 0.955
Al 0.500 0.734 0.077
N 0.965 0.470 0.894
N 0.481 0.537 0.138
N 0.741 0.816 0.009
N 0.239 0.820 0.028
N 0.894 0.266 0.072
N 0.387 0.237 0.956
F 0.403 0.101 0.553
F 0.059 0.121 0.278
F 0.938 0.796 0.379
F 0.703 0.620 0.507
F 0.324 0.336 0.715
F 0.743 0.504 0.724
F 0.871 0.008 0.532
F 0.942 0.791 0.671
F 0.066 0.816 0.856
F 0.600 0.900 0.182
F 0.847 0.278 0.447
F 0.313 0.545 0.329
F 0.454 0.913 0.759
F 0.715 0.168 0.690
F 0.847 0.470 0.308
F 0.279 0.790 0.505
F 0.015 0.448 0.592
F 0.332 0.342 0.460
F 0.440 0.925 0.356
F 0.413 0.615 0.634
F 0.371 0.194 0.145
F 0.845 0.120 0.883
F 0.447 0.618 0.847
F 0.986 0.713 0.198
Dy has 6 to 9 N/F at 2.16–2.62 Å (uncounted ones from 2.55); Al has 4 N/F at 1.79–1.93 Å.
Volume 13.60 Å³/atom. Energy +10.9 meV/atom.
By those neighbours, the Dy polyhedra share corners, edges and faces with one another and form a three-dimensional network; the Al polyhedra share corners with one another and form chains. All the bonds between cations and anions together form a three-dimensional network.

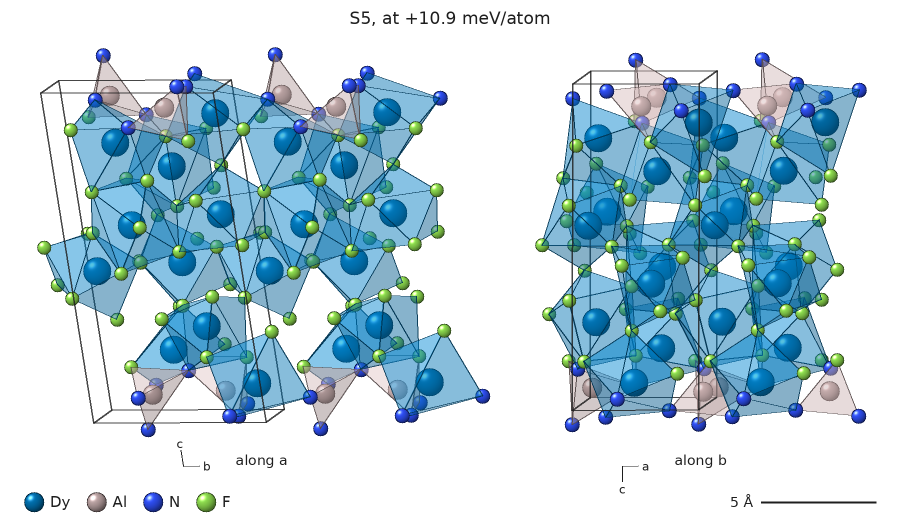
S5, at +10.9 meV/atom, seen along a (left) and along b (right), with its conventional cell outlined. Polyhedra are drawn round Dy and Al.

S6, with 44 atoms in the cell that was calculated:
P1; a 5.595, b 7.686, c 14.020, α 95.1, β 92.4, γ 93.2
Dy 0.005 0.022 0.879
Dy 0.527 0.059 0.094
Dy 0.000 0.961 0.598
Dy 0.523 0.704 0.453
Dy 0.083 0.399 0.545
Dy 0.042 0.996 0.315
Dy 0.723 0.644 0.160
Dy 0.190 0.600 0.805
Dy 0.194 0.421 0.246
Dy 0.624 0.313 0.729
Al 0.177 0.696 0.040
Al 0.661 0.677 0.929
Al 0.996 0.283 0.044
Al 0.480 0.264 0.928
N 0.044 0.508 0.101
N 0.514 0.468 0.868
N 0.744 0.165 0.975
N 0.248 0.169 0.999
N 0.994 0.735 0.929
N 0.508 0.751 0.042
F 0.262 0.190 0.644
F 0.650 0.825 0.593
F 0.129 0.131 0.474
F 0.777 0.508 0.479
F 0.504 0.616 0.292
F 0.005 0.673 0.289
F 0.359 0.904 0.381
F 0.942 0.270 0.332
F 0.931 0.190 0.156
F 0.390 0.133 0.817
F 0.786 0.210 0.583
F 0.383 0.505 0.658
F 0.332 0.145 0.246
F 0.701 0.922 0.229
F 0.843 0.880 0.435
F 0.905 0.515 0.677
F 0.183 0.718 0.539
F 0.123 0.845 0.732
F 0.808 0.061 0.734
F 0.297 0.455 0.419
F 0.529 0.804 0.844
F 0.099 0.859 0.137
F 0.528 0.382 0.157
F 0.991 0.342 0.816
Dy has 6 to 8 N/F at 2.14–2.56 Å (uncounted ones from 2.65); Al has 4 N/F at 1.77–1.89 Å.
Volume 13.61 Å³/atom. Energy +11.2 meV/atom.
By those neighbours, the Dy polyhedra share corners, edges and faces with one another and form a three-dimensional network; the Al polyhedra share corners with one another and form chains. All the bonds between cations and anions together form a three-dimensional network.

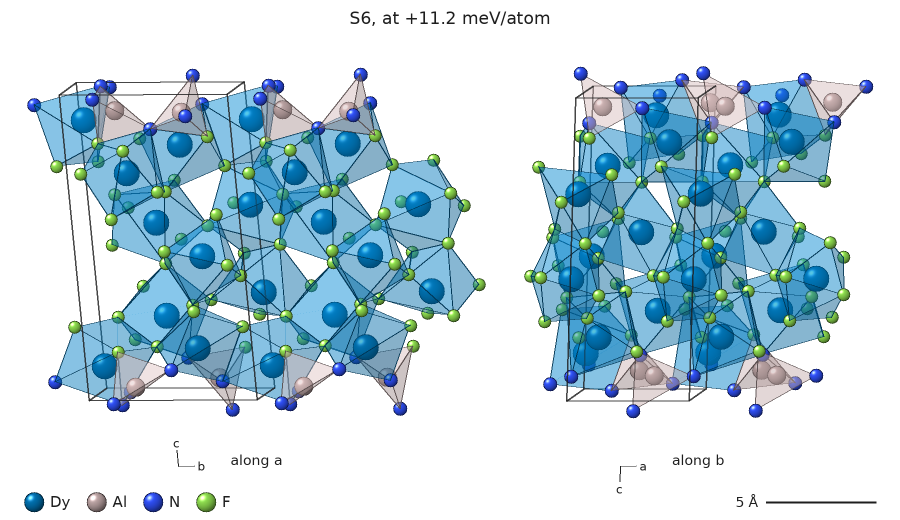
S6, at +11.2 meV/atom, seen along a (left) and along b (right), with its conventional cell outlined. Polyhedra are drawn round Dy and Al.

S7, with 22 atoms in the cell that was calculated:
P1; a 5.248, b 6.649, c 8.656, α 85.5, β 86.9, γ 84.6
Dy 0.665 0.193 0.015
Dy 0.707 0.842 0.399
Dy 0.179 0.299 0.341
Dy 0.287 0.019 0.718
Dy 0.277 0.741 0.065
Al 0.318 0.568 0.701
Al 0.753 0.742 0.817
N 0.577 0.725 0.634
N 0.100 0.729 0.820
N 0.532 0.933 0.916
F 0.160 0.445 0.567
F 0.486 0.626 0.287
F 0.934 0.941 0.137
F 0.413 0.025 0.228
F 0.030 0.021 0.484
F 0.806 0.269 0.249
F 0.285 0.384 0.096
F 0.979 0.199 0.844
F 0.668 0.542 0.960
F 0.006 0.617 0.303
F 0.444 0.332 0.784
F 0.493 0.137 0.493
Dy has 6 to 8 N/F at 2.16–2.50 Å (uncounted ones from 2.57); Al has 4 N/F at 1.75–1.89 Å.
Volume 13.61 Å³/atom. Energy +11.2 meV/atom.
By those neighbours, the Dy polyhedra share corners and edges with one another and form a three-dimensional network; the Al polyhedra share corners with one another and form chains. All the bonds between cations and anions together form a three-dimensional network.

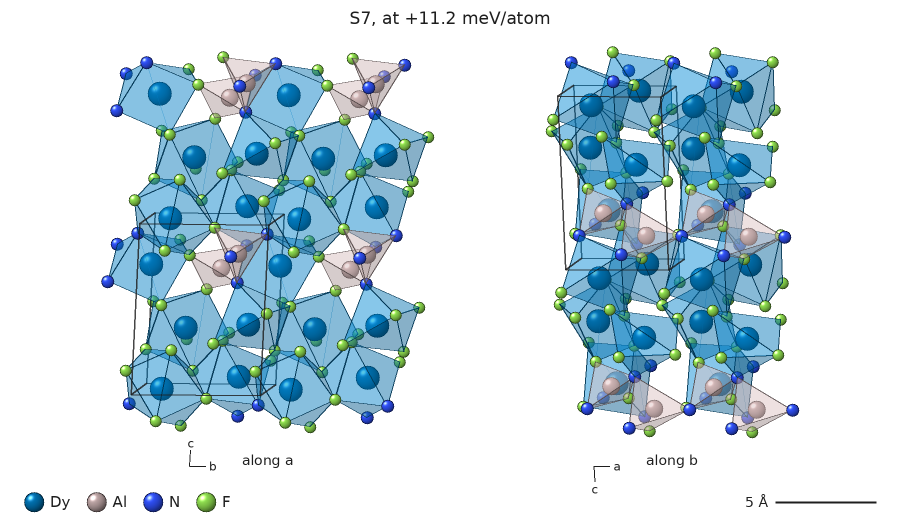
S7, at +11.2 meV/atom, seen along a (left) and along b (right), with its conventional cell outlined. Polyhedra are drawn round Dy and Al.

S8, with 44 atoms in the cell that was calculated:
P1; a 5.559, b 7.838, c 13.709, α 81.1, β 88.3, γ 83.7
Dy 0.026 0.022 0.126
Dy 0.535 0.088 0.904
Dy 0.907 0.936 0.420
Dy 0.437 0.697 0.575
Dy 0.911 0.443 0.470
Dy 0.438 0.147 0.601
Dy 0.302 0.703 0.838
Dy 0.803 0.602 0.199
Dy 0.872 0.443 0.757
Dy 0.364 0.298 0.280
Al 0.841 0.715 0.962
Al 0.343 0.687 0.073
Al 0.052 0.309 0.959
Al 0.549 0.281 0.072
N 0.996 0.537 0.900
N 0.500 0.477 0.133
N 0.299 0.181 0.029
N 0.798 0.187 0.000
N 0.008 0.747 0.074
N 0.508 0.784 0.958
F 0.567 0.068 0.372
F 0.144 0.678 0.469
F 0.803 0.181 0.500
F 0.248 0.268 0.450
F 0.608 0.685 0.728
F 0.137 0.230 0.839
F 0.672 0.908 0.567
F 0.094 0.304 0.630
F 0.178 0.616 0.696
F 0.630 0.138 0.187
F 0.093 0.517 0.321
F 0.656 0.430 0.343
F 0.656 0.212 0.728
F 0.348 0.970 0.738
F 0.206 0.951 0.541
F 0.825 0.575 0.599
F 0.670 0.707 0.433
F 0.886 0.838 0.269
F 0.128 0.073 0.302
F 0.508 0.424 0.551
F 0.426 0.811 0.165
F 0.936 0.888 0.869
F 0.518 0.425 0.847
F 0.020 0.345 0.185
Dy has 5 to 9 N/F at 2.12–2.59 Å (uncounted ones from 2.63); Al has 4 N/F at 1.81–1.89 Å.
Volume 13.33 Å³/atom. Energy +11.6 meV/atom.
By those neighbours, the Dy polyhedra share corners, edges and faces with one another and form a three-dimensional network; the Al polyhedra share corners with one another and form chains. All the bonds between cations and anions together form a three-dimensional network.

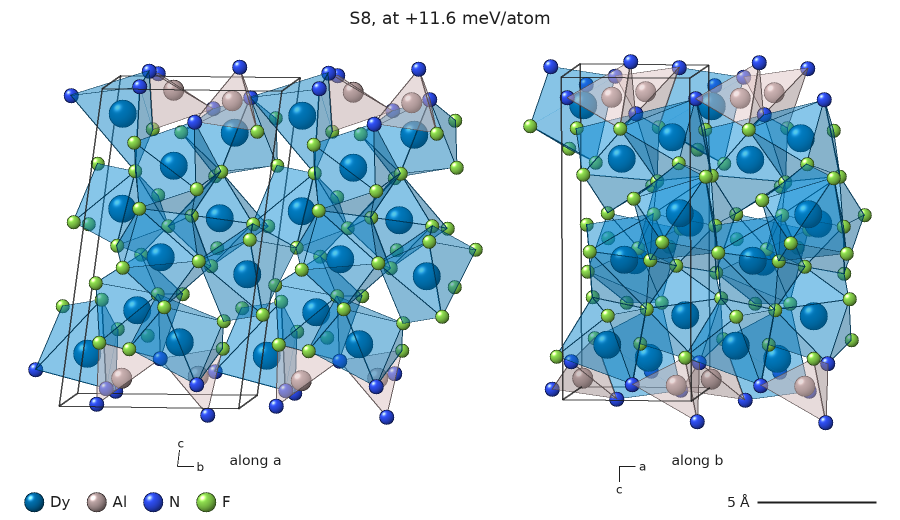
S8, at +11.6 meV/atom, seen along a (left) and along b (right), with its conventional cell outlined. Polyhedra are drawn round Dy and Al.

S9, with 44 atoms in the cell that was calculated:
P1; a 5.879, b 8.025, c 13.115, α 74.1, β 85.0, γ 82.6
Dy 0.166 0.958 0.083
Dy 0.680 0.038 0.912
Dy 0.898 0.947 0.347
Dy 0.374 0.780 0.523
Dy 0.832 0.405 0.467
Dy 0.342 0.231 0.646
Dy 0.244 0.775 0.797
Dy 0.691 0.616 0.206
Dy 0.836 0.504 0.764
Dy 0.282 0.303 0.267
Al 0.993 0.640 0.000
Al 0.491 0.633 0.010
Al 0.134 0.301 0.941
Al 0.614 0.241 0.075
N 0.046 0.536 0.890
N 0.510 0.437 0.123
N 0.392 0.171 0.004
N 0.883 0.176 0.000
N 0.228 0.777 0.976
N 0.718 0.759 0.026
F 0.664 0.933 0.484
F 0.261 0.000 0.389
F 0.679 0.186 0.573
F 0.202 0.290 0.482
F 0.556 0.698 0.682
F 0.103 0.677 0.667
F 0.485 0.490 0.562
F 0.975 0.404 0.622
F 0.140 0.273 0.802
F 0.605 0.107 0.221
F 0.902 0.211 0.367
F 0.537 0.417 0.345
F 0.900 0.835 0.210
F 0.455 0.000 0.783
F 0.263 0.977 0.621
F 0.015 0.511 0.309
F 0.082 0.710 0.451
F 0.664 0.692 0.392
F 0.103 0.115 0.210
F 0.609 0.299 0.766
F 0.370 0.779 0.215
F 0.938 0.961 0.790
F 0.552 0.578 0.883
F 0.017 0.478 0.126
Dy has 6 to 8 N/F at 2.15–2.58 Å (uncounted ones from 2.66); Al has 4 N/F at 1.81–1.92 Å.
Volume 13.39 Å³/atom. Energy +11.9 meV/atom.
By those neighbours, the Dy polyhedra share corners, edges and faces with one another and form a three-dimensional network; the Al polyhedra share corners with one another and form chains. All the bonds between cations and anions together form a three-dimensional network.

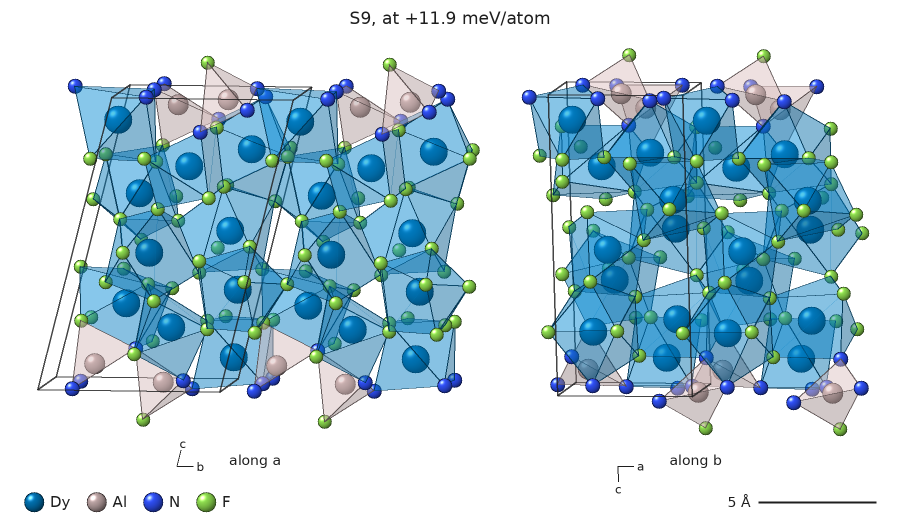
S9, at +11.9 meV/atom, seen along a (left) and along b (right), with its conventional cell outlined. Polyhedra are drawn round Dy and Al.

S10, with 44 atoms in the cell that was calculated:
P1; a 5.501, b 7.674, c 14.376, α 80.1, β 87.4, γ 83.6
Dy 0.043 0.025 0.112
Dy 0.558 0.099 0.897
Dy 0.921 0.950 0.389
Dy 0.427 0.650 0.574
Dy 0.913 0.455 0.443
Dy 0.481 0.145 0.613
Dy 0.334 0.713 0.828
Dy 0.802 0.606 0.183
Dy 0.917 0.464 0.746
Dy 0.361 0.299 0.260
Al 0.863 0.724 0.952
Al 0.355 0.689 0.057
Al 0.064 0.317 0.948
Al 0.559 0.281 0.063
N 0.023 0.550 0.889
N 0.502 0.477 0.121
N 0.310 0.188 0.016
N 0.811 0.194 0.993
N 0.018 0.749 0.062
N 0.526 0.785 0.948
F 0.577 0.108 0.364
F 0.144 0.687 0.459
F 0.548 0.391 0.506
F 0.132 0.269 0.545
F 0.611 0.699 0.704
F 0.132 0.702 0.690
F 0.789 0.026 0.531
F 0.831 0.533 0.590
F 0.146 0.236 0.836
F 0.635 0.133 0.174
F 0.055 0.216 0.381
F 0.643 0.458 0.322
F 0.850 0.833 0.261
F 0.409 0.996 0.756
F 0.334 0.933 0.553
F 0.116 0.531 0.304
F 0.312 0.402 0.668
F 0.670 0.726 0.441
F 0.188 0.029 0.263
F 0.749 0.220 0.714
F 0.442 0.818 0.142
F 0.956 0.906 0.866
F 0.556 0.433 0.832
F 0.014 0.338 0.179
Dy has 6 to 8 N/F at 2.14–2.57 Å (uncounted ones from 2.64); Al has 4 N/F at 1.80–1.88 Å.
Volume 13.50 Å³/atom. Energy +12.4 meV/atom.
By those neighbours, the Dy polyhedra share corners, edges and faces with one another and form a three-dimensional network; the Al polyhedra share corners with one another and form chains. All the bonds between cations and anions together form a three-dimensional network.

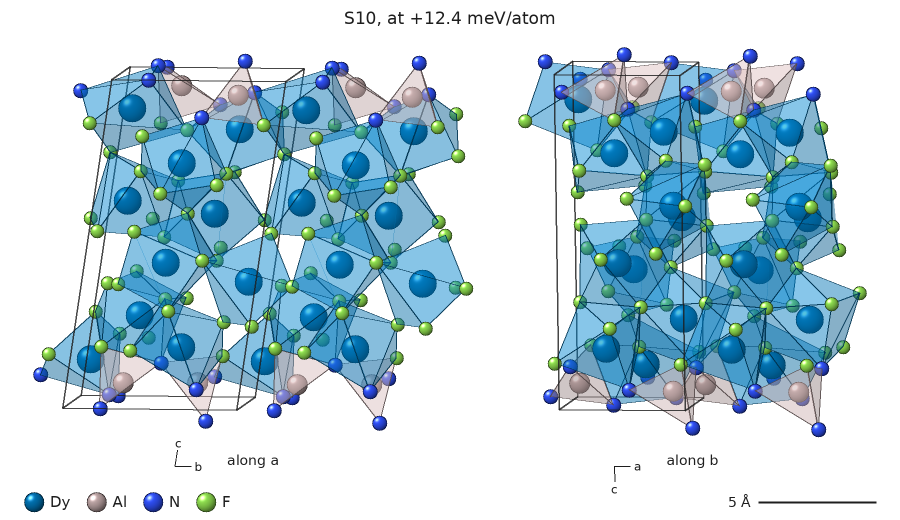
S10, at +12.4 meV/atom, seen along a (left) and along b (right), with its conventional cell outlined. Polyhedra are drawn round Dy and Al.

S11, with 44 atoms in the cell that was calculated:
P1; a 5.499, b 7.687, c 14.390, α 81.4, β 88.0, γ 85.2
Dy 0.003 0.014 0.883
Dy 0.491 0.954 0.087
Dy 0.882 0.076 0.587
Dy 0.365 0.309 0.424
Dy 0.861 0.571 0.548
Dy 0.339 0.862 0.404
Dy 0.359 0.366 0.172
Dy 0.889 0.455 0.814
Dy 0.830 0.631 0.252
Dy 0.386 0.720 0.716
Al 0.923 0.316 0.049
Al 0.430 0.346 0.938
Al 0.990 0.727 0.043
Al 0.494 0.763 0.922
N 0.007 0.504 0.110
N 0.523 0.561 0.868
N 0.245 0.847 0.994
N 0.745 0.850 0.972
N 0.100 0.293 0.934
N 0.592 0.261 0.054
F 0.729 0.854 0.675
F 0.105 0.316 0.556
F 0.689 0.638 0.406
F 0.214 0.579 0.448
F 0.614 0.399 0.301
F 0.128 0.436 0.306
F 0.577 0.048 0.473
F 0.056 0.814 0.312
F 0.894 0.852 0.141
F 0.404 0.921 0.817
F 0.487 0.724 0.552
F 0.655 0.494 0.683
F 0.533 0.853 0.262
F 0.371 0.140 0.305
F 0.093 0.109 0.443
F 0.112 0.547 0.675
F 0.935 0.179 0.733
F 0.233 0.971 0.640
F 0.997 0.829 0.519
F 0.649 0.334 0.530
F 0.627 0.219 0.865
F 0.124 0.153 0.127
F 0.503 0.635 0.155
F 0.037 0.729 0.810
Dy has 5 to 9 N/F at 2.15–2.57 Å (uncounted ones from 2.53); Al has 4 N/F at 1.80–1.92 Å.
Volume 13.62 Å³/atom. Energy +12.7 meV/atom.
By those neighbours, the Dy polyhedra share corners, edges and faces with one another and form a three-dimensional network; the Al polyhedra share corners with one another and form chains. All the bonds between cations and anions together form a three-dimensional network.

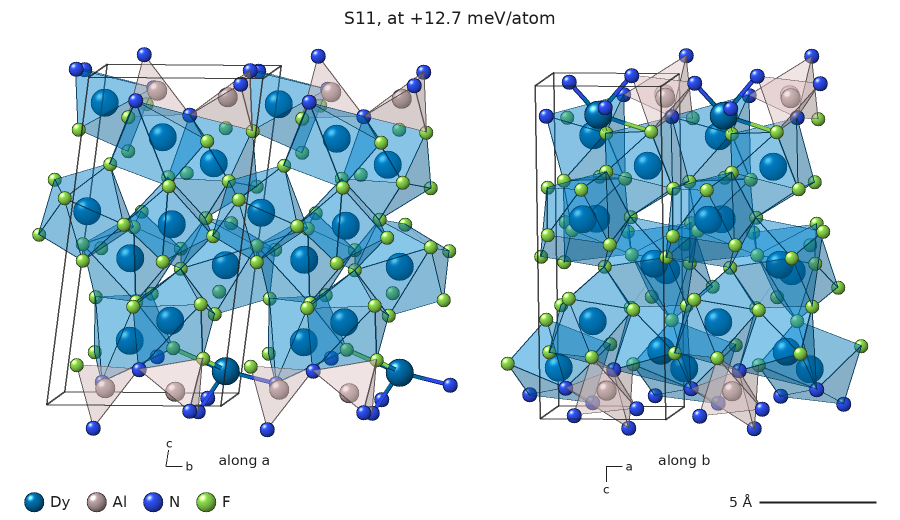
S11, at +12.7 meV/atom, seen along a (left) and along b (right), with its conventional cell outlined. Polyhedra are drawn round Dy and Al where four to nine neighbours enclose it.

S12, with 44 atoms in the cell that was calculated:
P1; a 5.939, b 7.872, c 13.360, α 73.7, β 87.1, γ 81.2
Dy 0.167 0.961 0.090
Dy 0.671 0.045 0.915
Dy 0.829 0.933 0.351
Dy 0.356 0.828 0.533
Dy 0.766 0.366 0.474
Dy 0.348 0.267 0.655
Dy 0.226 0.795 0.802
Dy 0.720 0.602 0.204
Dy 0.825 0.537 0.751
Dy 0.309 0.298 0.251
Al 0.992 0.649 0.996
Al 0.492 0.644 0.008
Al 0.117 0.308 0.937
Al 0.615 0.248 0.067
N 0.032 0.551 0.885
N 0.523 0.441 0.117
N 0.381 0.178 0.004
N 0.882 0.180 0.000
N 0.219 0.788 0.978
N 0.720 0.765 0.027
F 0.444 0.037 0.384
F 0.142 0.771 0.425
F 0.694 0.169 0.615
F 0.231 0.024 0.624
F 0.528 0.743 0.694
F 0.105 0.694 0.665
F 0.722 0.823 0.515
F 0.984 0.415 0.603
F 0.109 0.286 0.800
F 0.610 0.093 0.201
F 0.940 0.115 0.436
F 0.611 0.358 0.323
F 0.929 0.813 0.217
F 0.595 0.327 0.773
F 0.428 0.022 0.792
F 0.019 0.438 0.324
F 0.385 0.320 0.486
F 0.689 0.659 0.375
F 0.088 0.098 0.237
F 0.507 0.528 0.577
F 0.392 0.760 0.211
F 0.901 0.959 0.795
F 0.545 0.591 0.884
F 0.038 0.477 0.122
Dy has 6 to 8 N/F at 2.14–2.55 Å; Al has 4 N/F at 1.82–1.90 Å.
Volume 13.46 Å³/atom. Energy +13.0 meV/atom.
By those neighbours, the Dy polyhedra share corners, edges and faces with one another and form a three-dimensional network; the Al polyhedra share corners with one another and form chains. All the bonds between cations and anions together form a three-dimensional network.

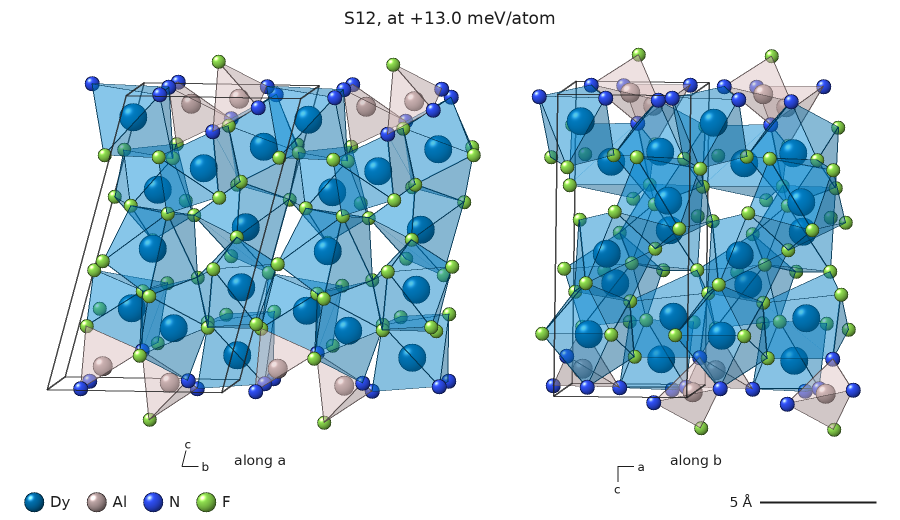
S12, at +13.0 meV/atom, seen along a (left) and along b (right), with its conventional cell outlined. Polyhedra are drawn round Dy and Al.

S13, with 44 atoms in the cell that was calculated:
P1; a 5.433, b 7.741, c 14.468, α 99.3, β 90.3, γ 90.0
Dy 0.036 0.995 0.887
Dy 0.539 0.057 0.090
Dy 0.096 0.921 0.585
Dy 0.584 0.707 0.410
Dy 0.066 0.453 0.572
Dy 0.578 0.154 0.391
Dy 0.663 0.658 0.168
Dy 0.162 0.553 0.812
Dy 0.151 0.396 0.244
Dy 0.652 0.245 0.733
Al 0.114 0.697 0.044
Al 0.614 0.665 0.936
Al 0.983 0.287 0.044
Al 0.481 0.253 0.932
N 0.000 0.513 0.103
N 0.500 0.447 0.876
N 0.753 0.153 0.973
N 0.254 0.163 0.003
N 0.949 0.720 0.930
N 0.450 0.755 0.051
F 0.445 0.039 0.633
F 0.843 0.685 0.533
F 0.442 0.424 0.363
F 0.727 0.356 0.502
F 0.343 0.661 0.276
F 0.859 0.585 0.307
F 0.329 0.929 0.443
F 0.918 0.250 0.334
F 0.915 0.198 0.151
F 0.409 0.102 0.822
F 0.263 0.251 0.484
F 0.343 0.394 0.678
F 0.384 0.136 0.244
F 0.668 0.889 0.299
F 0.806 0.964 0.470
F 0.836 0.491 0.704
F 0.162 0.713 0.682
F 0.886 0.984 0.733
F 0.952 0.191 0.619
F 0.306 0.654 0.515
F 0.435 0.782 0.858
F 0.937 0.859 0.123
F 0.503 0.388 0.159
F 0.998 0.290 0.820
Dy has 5 to 8 N/F at 2.14–2.54 Å (uncounted ones from 2.61); Al has 4 N/F at 1.81–1.91 Å.
Volume 13.65 Å³/atom. Energy +13.2 meV/atom.
By those neighbours, the Dy polyhedra share corners, edges and faces with one another and form a three-dimensional network; the Al polyhedra share corners with one another and form chains. All the bonds between cations and anions together form a three-dimensional network.

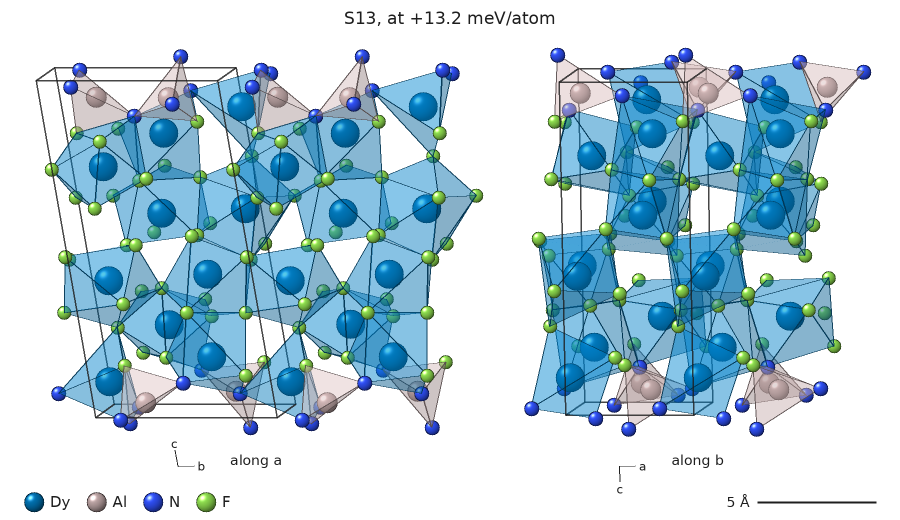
S13, at +13.2 meV/atom, seen along a (left) and along b (right), with its conventional cell outlined. Polyhedra are drawn round Dy and Al.

S14, with 44 atoms in the cell that was calculated:
P1; a 5.587, b 7.721, c 13.731, α 83.1, β 88.8, γ 84.6
Dy 0.022 0.044 0.115
Dy 0.527 0.089 0.904
Dy 0.871 0.963 0.435
Dy 0.410 0.703 0.574
Dy 0.931 0.448 0.462
Dy 0.415 0.164 0.622
Dy 0.275 0.707 0.839
Dy 0.763 0.651 0.209
Dy 0.830 0.457 0.748
Dy 0.365 0.316 0.288
Al 0.816 0.716 0.967
Al 0.322 0.690 0.077
Al 0.030 0.321 0.949
Al 0.528 0.293 0.074
N 0.966 0.549 0.896
N 0.491 0.491 0.140
N 0.281 0.201 0.018
N 0.780 0.202 0.003
N 0.987 0.744 0.082
N 0.485 0.785 0.964
F 0.527 0.079 0.379
F 0.119 0.709 0.464
F 0.734 0.219 0.520
F 0.321 0.379 0.472
F 0.579 0.705 0.725
F 0.467 0.433 0.647
F 0.639 0.923 0.572
F 0.056 0.312 0.628
F 0.096 0.246 0.830
F 0.582 0.146 0.187
F 0.055 0.198 0.388
F 0.673 0.443 0.338
F 0.677 0.181 0.747
F 0.330 0.984 0.758
F 0.182 0.974 0.553
F 0.122 0.661 0.692
F 0.649 0.720 0.427
F 0.085 0.540 0.309
F 0.911 0.895 0.277
F 0.797 0.586 0.585
F 0.408 0.831 0.168
F 0.914 0.898 0.884
F 0.492 0.437 0.843
F 0.058 0.259 0.205
Dy has 5 to 9 N/F at 2.16–2.55 Å (uncounted ones from 2.64); Al has 4 N/F at 1.82–1.90 Å.
Volume 13.30 Å³/atom. Energy +13.5 meV/atom.
By those neighbours, the Dy polyhedra share corners, edges and faces with one another and form a three-dimensional network; the Al polyhedra share corners with one another and form chains. All the bonds between cations and anions together form a three-dimensional network.

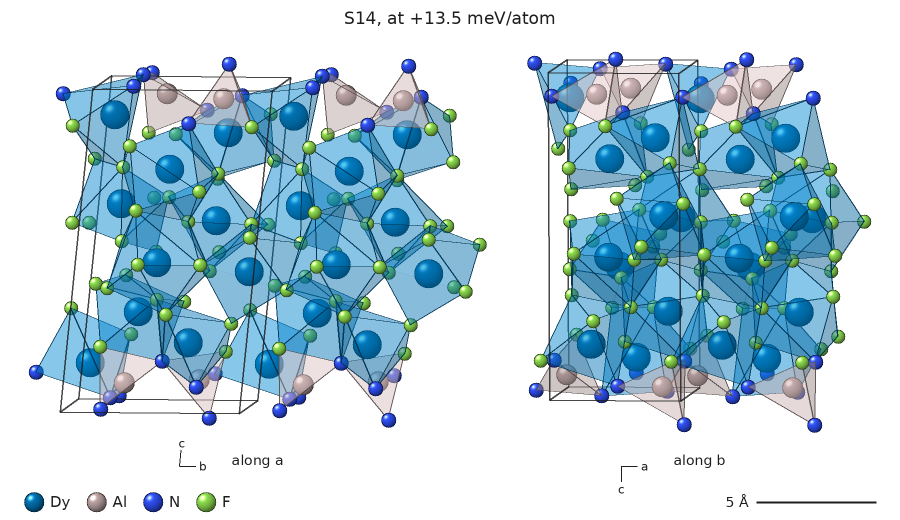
S14, at +13.5 meV/atom, seen along a (left) and along b (right), with its conventional cell outlined. Polyhedra are drawn round Dy and Al.

S15, with 44 atoms in the cell that was calculated:
P1; a 5.562, b 7.747, c 14.305, α 79.8, β 89.0, γ 86.8
Dy 0.111 0.982 0.127
Dy 0.614 0.057 0.915
Dy 0.935 0.992 0.442
Dy 0.451 0.697 0.574
Dy 0.949 0.484 0.452
Dy 0.445 0.156 0.619
Dy 0.350 0.682 0.840
Dy 0.835 0.581 0.191
Dy 0.895 0.445 0.757
Dy 0.373 0.291 0.280
Al 0.893 0.679 0.961
Al 0.387 0.647 0.067
Al 0.062 0.276 0.960
Al 0.559 0.241 0.079
N 0.039 0.508 0.900
N 0.525 0.439 0.135
N 0.336 0.157 0.006
N 0.834 0.149 0.033
N 0.060 0.710 0.069
N 0.565 0.746 0.959
F 0.679 0.927 0.572
F 0.889 0.828 0.242
F 0.766 0.237 0.517
F 0.355 0.441 0.535
F 0.626 0.678 0.718
F 0.180 0.635 0.693
F 0.168 0.238 0.434
F 0.141 0.280 0.678
F 0.981 0.191 0.855
F 0.471 0.095 0.187
F 0.143 0.529 0.313
F 0.677 0.453 0.340
F 0.417 0.967 0.764
F 0.216 0.957 0.568
F 0.153 0.036 0.315
F 0.801 0.526 0.593
F 0.148 0.730 0.466
F 0.695 0.735 0.442
F 0.620 0.100 0.369
F 0.667 0.237 0.720
F 0.475 0.777 0.152
F 0.995 0.856 0.872
F 0.552 0.414 0.847
F 0.030 0.316 0.200
Dy has 4 to 8 N/F at 2.11–2.55 Å; Al has 4 N/F at 1.80–1.89 Å.
Volume 13.77 Å³/atom. Energy +13.6 meV/atom.
By those neighbours, the Dy polyhedra share corners and edges with one another and form a three-dimensional network; the Al polyhedra share corners with one another and form chains. All the bonds between cations and anions together form a three-dimensional network.

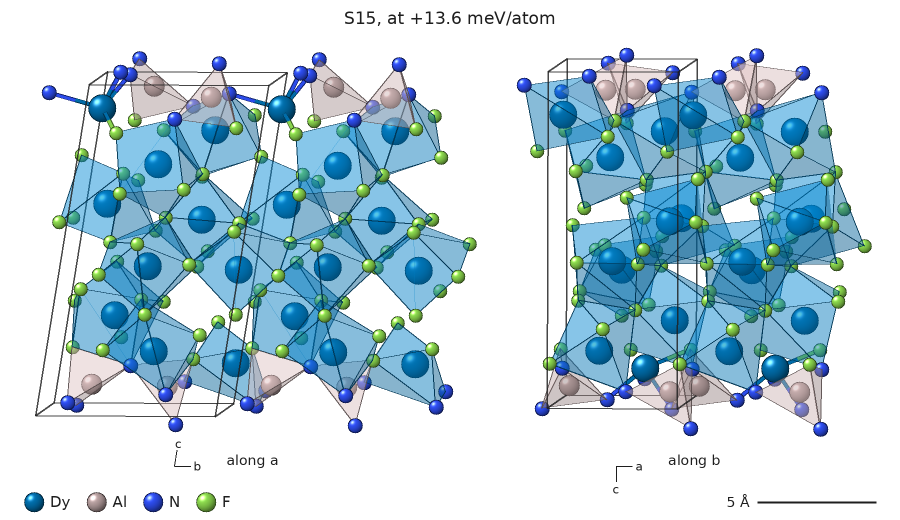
S15, at +13.6 meV/atom, seen along a (left) and along b (right), with its conventional cell outlined. Polyhedra are drawn round Dy and Al where four to nine neighbours enclose it.

S16, with 44 atoms in the cell that was calculated:
P1; a 5.466, b 7.724, c 14.357, α 80.6, β 89.8, γ 87.0
Dy 0.007 0.997 0.114
Dy 0.503 0.061 0.906
Dy 0.904 0.933 0.412
Dy 0.408 0.720 0.588
Dy 0.925 0.460 0.427
Dy 0.432 0.164 0.605
Dy 0.308 0.668 0.830
Dy 0.809 0.563 0.186
Dy 0.850 0.405 0.754
Dy 0.348 0.255 0.265
Al 0.857 0.692 0.954
Al 0.357 0.660 0.061
Al 0.035 0.283 0.953
Al 0.537 0.249 0.068
N 0.993 0.510 0.895
N 0.493 0.444 0.122
N 0.274 0.151 0.024
N 0.773 0.160 0.997
N 0.021 0.719 0.067
N 0.520 0.754 0.948
F 0.552 0.056 0.371
F 0.136 0.684 0.473
F 0.554 0.435 0.632
F 0.281 0.353 0.485
F 0.639 0.667 0.724
F 0.127 0.603 0.690
F 0.673 0.931 0.559
F 0.088 0.276 0.657
F 0.108 0.196 0.843
F 0.613 0.100 0.180
F 0.751 0.250 0.515
F 0.640 0.413 0.322
F 0.636 0.145 0.750
F 0.321 0.908 0.701
F 0.197 0.976 0.524
F 0.144 0.501 0.292
F 0.831 0.734 0.314
F 0.137 0.988 0.268
F 0.032 0.202 0.373
F 0.673 0.665 0.479
F 0.494 0.779 0.144
F 0.993 0.858 0.870
F 0.498 0.396 0.839
F 0.003 0.299 0.176
Dy has 5 to 8 N/F at 2.15–2.53 Å (uncounted ones from 2.60); Al has 4 N/F at 1.80–1.91 Å.
Volume 13.57 Å³/atom. Energy +13.7 meV/atom.
By those neighbours, the Dy polyhedra share corners, edges and faces with one another and form a three-dimensional network; the Al polyhedra share corners with one another and form chains. All the bonds between cations and anions together form a three-dimensional network.

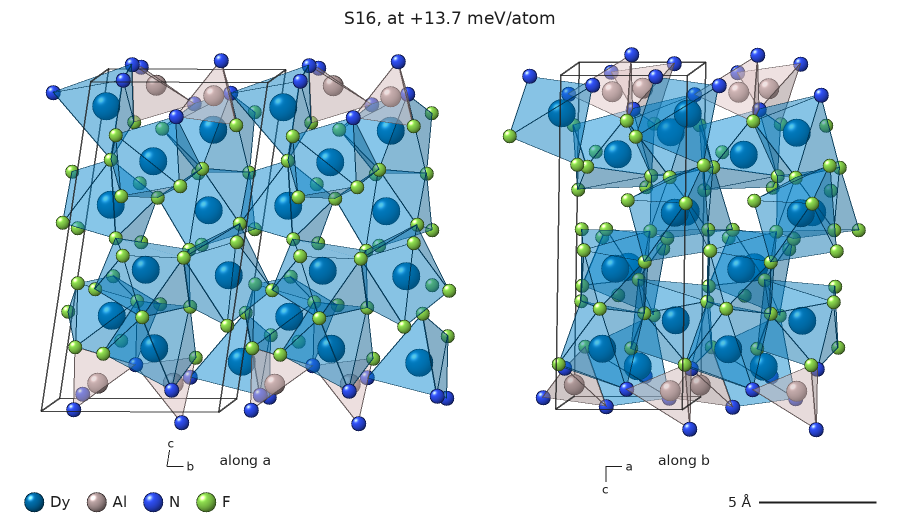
S16, at +13.7 meV/atom, seen along a (left) and along b (right), with its conventional cell outlined. Polyhedra are drawn round Dy and Al.

S17, with 44 atoms in the cell that was calculated:
P1; a 5.503, b 7.698, c 14.082, α 81.1, β 88.6, γ 85.2
Dy 0.032 0.019 0.134
Dy 0.537 0.088 0.915
Dy 0.931 0.949 0.420
Dy 0.435 0.682 0.580
Dy 0.886 0.448 0.461
Dy 0.477 0.137 0.621
Dy 0.326 0.696 0.844
Dy 0.809 0.602 0.202
Dy 0.898 0.440 0.764
Dy 0.360 0.296 0.282
Al 0.860 0.715 0.968
Al 0.357 0.685 0.076
Al 0.055 0.305 0.967
Al 0.553 0.274 0.082
N 0.011 0.535 0.907
N 0.500 0.473 0.139
N 0.299 0.177 0.037
N 0.799 0.182 0.013
N 0.021 0.744 0.080
N 0.525 0.778 0.964
F 0.832 0.199 0.555
F 0.117 0.681 0.480
F 0.601 0.119 0.395
F 0.099 0.219 0.413
F 0.611 0.674 0.726
F 0.134 0.219 0.855
F 0.694 0.899 0.570
F 0.192 0.322 0.668
F 0.152 0.654 0.699
F 0.628 0.132 0.197
F 0.108 0.526 0.324
F 0.640 0.453 0.339
F 0.692 0.203 0.744
F 0.383 0.969 0.758
F 0.237 0.954 0.549
F 0.794 0.517 0.605
F 0.659 0.715 0.442
F 0.866 0.838 0.280
F 0.194 0.030 0.290
F 0.451 0.412 0.520
F 0.456 0.811 0.163
F 0.966 0.887 0.879
F 0.531 0.418 0.852
F 0.010 0.330 0.199
Dy has 5 to 8 N/F at 2.15–2.56 Å (uncounted ones from 2.58); Al has 4 N/F at 1.79–1.89 Å.
Volume 13.35 Å³/atom. Energy +14.1 meV/atom.
By those neighbours, the Dy polyhedra share corners, edges and faces with one another and form a three-dimensional network; the Al polyhedra share corners with one another and form chains. All the bonds between cations and anions together form a three-dimensional network.

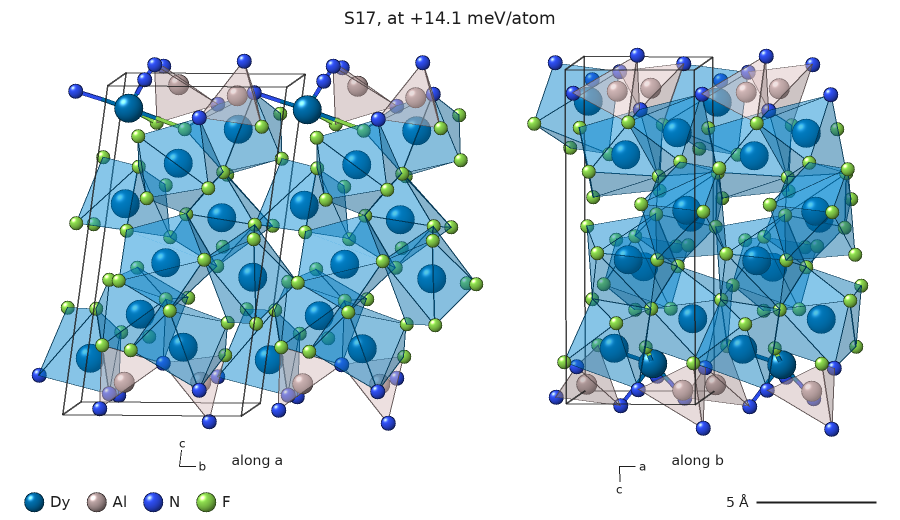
S17, at +14.1 meV/atom, seen along a (left) and along b (right), with its conventional cell outlined. Polyhedra are drawn round Dy and Al where four to nine neighbours enclose it.

S18, with 44 atoms in the cell that was calculated:
P1; a 5.559, b 7.667, c 14.082, α 81.5, β 87.6, γ 86.3
Dy 0.097 0.996 0.120
Dy 0.619 0.055 0.911
Dy 0.882 0.934 0.425
Dy 0.374 0.686 0.578
Dy 0.919 0.436 0.467
Dy 0.423 0.132 0.606
Dy 0.354 0.660 0.837
Dy 0.835 0.576 0.195
Dy 0.888 0.429 0.744
Dy 0.367 0.300 0.286
Al 0.895 0.679 0.962
Al 0.391 0.652 0.069
Al 0.059 0.277 0.953
Al 0.547 0.244 0.078
N 0.034 0.506 0.896
N 0.528 0.444 0.136
N 0.327 0.159 0.004
N 0.825 0.152 0.027
N 0.059 0.711 0.073
N 0.565 0.745 0.957
F 0.641 0.893 0.565
F 0.929 0.870 0.267
F 0.757 0.182 0.507
F 0.301 0.337 0.478
F 0.658 0.669 0.722
F 0.266 0.513 0.715
F 0.185 0.964 0.527
F 0.066 0.251 0.642
F 0.000 0.185 0.843
F 0.447 0.098 0.188
F 0.102 0.518 0.315
F 0.664 0.438 0.339
F 0.588 0.120 0.746
F 0.287 0.866 0.698
F 0.049 0.178 0.366
F 0.985 0.587 0.591
F 0.161 0.703 0.441
F 0.667 0.680 0.450
F 0.547 0.063 0.369
F 0.604 0.419 0.601
F 0.494 0.780 0.156
F 0.015 0.855 0.878
F 0.573 0.385 0.847
F 0.041 0.306 0.189
Dy has 5 to 9 N/F at 2.16–2.61 Å (uncounted ones from 2.55); Al has 4 N/F at 1.80–1.90 Å.
Volume 13.46 Å³/atom. Energy +14.4 meV/atom.
By those neighbours, the Dy polyhedra share corners, edges and faces with one another and form a three-dimensional network; the Al polyhedra share corners with one another and form chains. All the bonds between cations and anions together form a three-dimensional network.

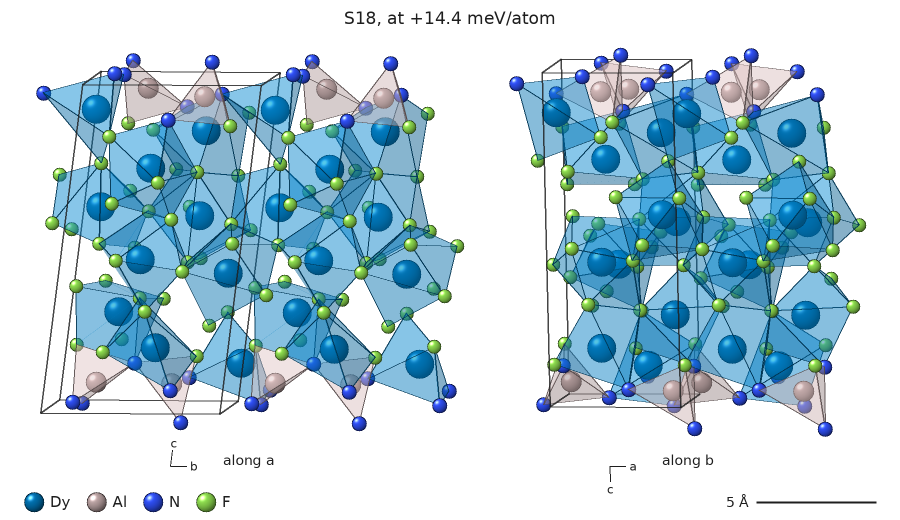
S18, at +14.4 meV/atom, seen along a (left) and along b (right), with its conventional cell outlined. Polyhedra are drawn round Dy and Al.

S19, with 44 atoms in the cell that was calculated:
P1; a 5.883, b 8.018, c 13.167, α 74.0, β 85.7, γ 81.6
Dy 0.163 0.970 0.076
Dy 0.676 0.050 0.900
Dy 0.850 0.961 0.337
Dy 0.326 0.802 0.510
Dy 0.813 0.406 0.455
Dy 0.329 0.248 0.635
Dy 0.235 0.791 0.783
Dy 0.703 0.620 0.187
Dy 0.825 0.522 0.749
Dy 0.290 0.317 0.254
Al 0.992 0.652 0.984
Al 0.485 0.649 0.995
Al 0.125 0.313 0.928
Al 0.607 0.256 0.059
N 0.041 0.549 0.876
N 0.509 0.452 0.109
N 0.385 0.183 0.992
N 0.879 0.190 0.988
N 0.218 0.793 0.964
N 0.716 0.770 0.011
F 0.467 0.035 0.392
F 0.162 0.759 0.381
F 0.654 0.190 0.556
F 0.185 0.300 0.471
F 0.549 0.718 0.662
F 0.108 0.676 0.658
F 0.964 0.930 0.495
F 0.955 0.422 0.606
F 0.123 0.284 0.789
F 0.607 0.122 0.198
F 0.895 0.225 0.349
F 0.530 0.444 0.332
F 0.893 0.844 0.199
F 0.443 0.015 0.775
F 0.260 0.993 0.614
F 0.004 0.517 0.299
F 0.453 0.504 0.547
F 0.687 0.709 0.413
F 0.131 0.098 0.220
F 0.598 0.315 0.752
F 0.394 0.792 0.196
F 0.923 0.972 0.776
F 0.544 0.593 0.869
F 0.025 0.484 0.112
Dy has 6 to 8 N/F at 2.13–2.61 Å (uncounted ones from 2.65); Al has 4 N/F at 1.81–1.90 Å.
Volume 13.41 Å³/atom. Energy +14.7 meV/atom.

S20, with 44 atoms in the cell that was calculated:
P1; a 5.499, b 7.839, c 14.244, α 78.7, β 87.1, γ 84.7
Dy 0.000 0.967 0.118
Dy 0.509 0.046 0.909
Dy 0.884 0.885 0.393
Dy 0.378 0.637 0.557
Dy 0.826 0.385 0.455
Dy 0.788 0.940 0.681
Dy 0.316 0.657 0.832
Dy 0.770 0.547 0.189
Dy 0.877 0.411 0.756
Dy 0.312 0.244 0.272
Al 0.831 0.670 0.954
Al 0.321 0.636 0.063
Al 0.033 0.268 0.956
Al 0.525 0.230 0.072
N 0.993 0.499 0.894
N 0.465 0.424 0.126
N 0.272 0.137 0.027
N 0.774 0.145 0.999
N 0.985 0.701 0.062
N 0.497 0.734 0.952
F 0.552 0.056 0.373
F 0.171 0.880 0.497
F 0.068 0.603 0.463
F 0.445 0.377 0.511
F 0.645 0.669 0.723
F 0.130 0.768 0.683
F 0.666 0.856 0.552
F 0.758 0.487 0.601
F 0.134 0.192 0.843
F 0.597 0.085 0.184
F 0.998 0.163 0.392
F 0.587 0.401 0.326
F 0.735 0.156 0.761
F 0.429 0.941 0.765
F 0.236 0.455 0.683
F 0.056 0.468 0.310
F 0.620 0.667 0.424
F 0.832 0.782 0.256
F 0.150 0.983 0.269
F 0.895 0.163 0.578
F 0.409 0.758 0.148
F 0.922 0.847 0.849
F 0.518 0.395 0.841
F 0.975 0.289 0.183
Dy has 6 to 8 N/F at 2.15–2.53 Å (uncounted ones from 2.54); Al has 4 N/F at 1.80–1.91 Å.
Volume 13.62 Å³/atom. Energy +14.8 meV/atom.

S21, with 44 atoms in the cell that was calculated:
P1; a 5.330, b 7.879, c 14.968, α 81.9, β 88.1, γ 88.4
Dy 0.153 0.961 0.087
Dy 0.672 0.008 0.901
Dy 0.822 0.872 0.390
Dy 0.370 0.095 0.583
Dy 0.752 0.412 0.413
Dy 0.289 0.660 0.562
Dy 0.292 0.672 0.812
Dy 0.768 0.575 0.166
Dy 0.837 0.338 0.691
Dy 0.257 0.205 0.286
Al 0.301 0.600 0.006
Al 0.804 0.608 0.972
Al 0.090 0.266 0.940
Al 0.581 0.238 0.045
N 0.090 0.501 0.925
N 0.577 0.468 0.055
N 0.369 0.140 0.972
N 0.866 0.130 0.012
N 0.528 0.739 0.922
N 0.016 0.707 0.056
F 0.725 0.257 0.552
F 0.596 0.893 0.516
F 0.033 0.343 0.179
F 0.411 0.226 0.435
F 0.650 0.549 0.603
F 0.974 0.624 0.467
F 0.593 0.374 0.280
F 0.967 0.227 0.830
F 0.565 0.465 0.778
F 0.451 0.141 0.155
F 0.474 0.970 0.334
F 0.039 0.097 0.668
F 0.786 0.671 0.303
F 0.544 0.138 0.718
F 0.116 0.916 0.507
F 0.106 0.436 0.337
F 0.368 0.828 0.668
F 0.486 0.623 0.436
F 0.913 0.148 0.385
F 0.204 0.373 0.580
F 0.482 0.784 0.145
F 0.007 0.868 0.836
F 0.081 0.566 0.697
F 0.031 0.978 0.250
Dy has 5 to 8 N/F at 2.14–2.51 Å (uncounted ones from 2.53); Al has 4 N/F at 1.81–1.97 Å.
Volume 14.13 Å³/atom. Energy +14.9 meV/atom.
By those neighbours, the Dy polyhedra share corners, edges and faces with one another and form a three-dimensional network; the Al polyhedra share corners and edges with one another and form chains. All the bonds between cations and anions together form a three-dimensional network.

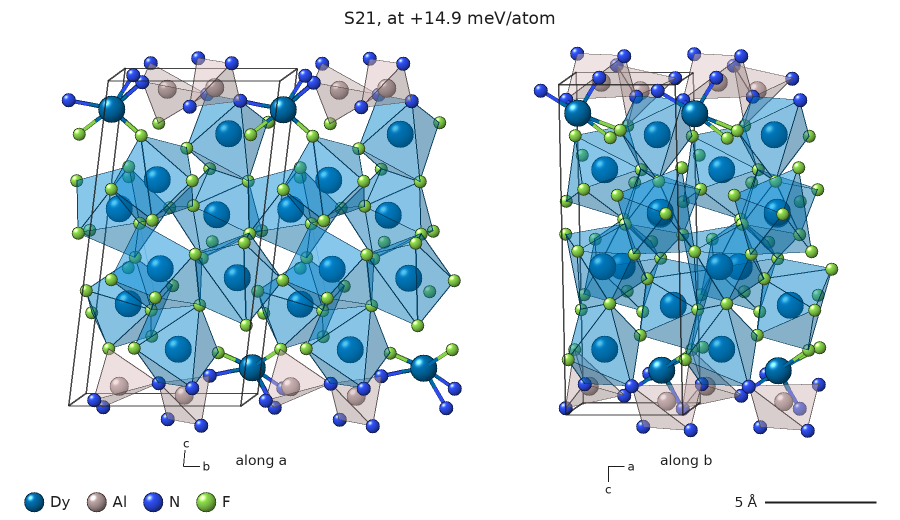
S21, at +14.9 meV/atom, seen along a (left) and along b (right), with its conventional cell outlined. Polyhedra are drawn round Dy and Al where four to nine neighbours enclose it.

S22, with 44 atoms in the cell that was calculated:
P1; a 5.613, b 7.712, c 13.856, α 81.6, β 89.1, γ 84.7
Dy 0.116 0.995 0.121
Dy 0.600 0.050 0.904
Dy 0.923 0.940 0.435
Dy 0.464 0.682 0.575
Dy 0.974 0.429 0.463
Dy 0.464 0.138 0.622
Dy 0.339 0.669 0.840
Dy 0.851 0.563 0.194
Dy 0.886 0.426 0.747
Dy 0.400 0.294 0.289
Al 0.888 0.680 0.964
Al 0.396 0.644 0.073
Al 0.074 0.276 0.952
Al 0.571 0.235 0.078
N 0.029 0.507 0.897
N 0.545 0.435 0.138
N 0.339 0.156 0.010
N 0.839 0.149 0.018
N 0.066 0.706 0.076
N 0.559 0.742 0.962
F 0.691 0.901 0.573
F 0.998 0.904 0.279
F 0.786 0.198 0.521
F 0.358 0.341 0.474
F 0.634 0.673 0.726
F 0.179 0.632 0.693
F 0.722 0.148 0.744
F 0.108 0.283 0.633
F 0.101 0.200 0.835
F 0.500 0.091 0.192
F 0.137 0.524 0.313
F 0.705 0.427 0.339
F 0.382 0.952 0.759
F 0.233 0.952 0.551
F 0.087 0.184 0.381
F 0.852 0.561 0.587
F 0.173 0.684 0.467
F 0.701 0.700 0.431
F 0.581 0.063 0.380
F 0.518 0.407 0.644
F 0.500 0.768 0.164
F 0.980 0.861 0.879
F 0.555 0.393 0.843
F 0.067 0.291 0.194
Dy has 4 to 9 N/F at 2.16–2.56 Å (uncounted ones from 2.60); Al has 4 N/F at 1.80–1.91 Å.
Volume 13.43 Å³/atom. Energy +15.1 meV/atom.

S61, with 44 atoms in the cell that was calculated:
P1; a 5.322, b 7.928, c 15.019, α 81.6, β 88.1, γ 88.0
Dy 0.172 0.968 0.104
Dy 0.704 0.000 0.924
Dy 0.840 0.881 0.396
Dy 0.347 0.080 0.580
Dy 0.798 0.411 0.436
Dy 0.309 0.641 0.566
Dy 0.303 0.675 0.821
Dy 0.786 0.584 0.178
Dy 0.834 0.304 0.710
Dy 0.290 0.221 0.298
Al 0.316 0.607 0.016
Al 0.819 0.607 0.984
Al 0.115 0.269 0.956
Al 0.601 0.245 0.061
N 0.109 0.504 0.937
N 0.591 0.474 0.069
N 0.393 0.141 0.991
N 0.892 0.141 0.032
N 0.543 0.734 0.930
N 0.026 0.719 0.064
F 0.614 0.440 0.585
F 0.122 0.904 0.513
F 0.498 0.617 0.436
F 0.102 0.336 0.547
F 0.595 0.863 0.525
F 0.146 0.439 0.357
F 0.635 0.381 0.297
F 0.989 0.233 0.851
F 0.603 0.114 0.786
F 0.478 0.148 0.171
F 0.485 0.977 0.347
F 0.971 0.637 0.482
F 0.838 0.682 0.312
F 0.731 0.127 0.611
F 0.093 0.531 0.690
F 0.960 0.151 0.401
F 0.335 0.819 0.671
F 0.073 0.367 0.192
F 0.482 0.220 0.449
F 0.183 0.155 0.699
F 0.498 0.790 0.162
F 0.021 0.870 0.842
F 0.580 0.502 0.758
F 0.048 0.999 0.261
Dy has 5 to 8 N/F at 2.11–2.53 Å (uncounted ones from 2.53); Al has 4 N/F at 1.80–1.98 Å.
Volume 14.23 Å³/atom. Energy +18.4 meV/atom.
By those neighbours, the Dy polyhedra share corners, edges and faces with one another and form a three-dimensional network; the Al polyhedra share corners and edges with one another and form chains. All the bonds between cations and anions together form a three-dimensional network.

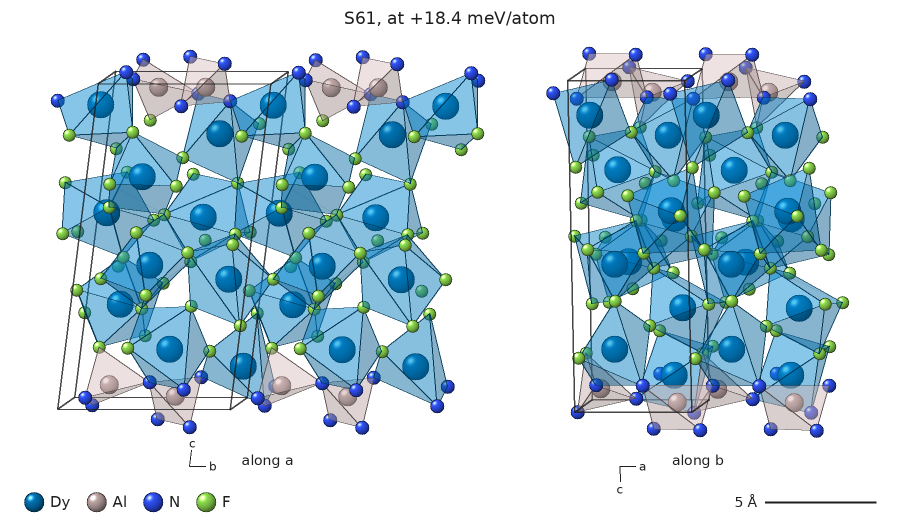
S61, at +18.4 meV/atom, seen along a (left) and along b (right), with its conventional cell outlined. Polyhedra are drawn round Dy and Al.

The lowest state's formation energy from the elements is -3.498 eV per atom. It lies at +144.3 meV/atom against the lowest mixture of the competing phases that were tried.
